# Inelastic neutron scattering: YbUCr2Se6, polymorph F2

The nominal charges in YbUCr2Se6 are Yb +3, U +3, Cr +3 and Se -2.

The potential here is PET-OMat (pet-omat-s v1.0.0), an open one that learned PBE and covers these elements. It has no spin–orbit coupling, and no bar covers that. U is given a mass of 238.03, and the heat and damage of radioactive decay are left out.

A neutron that creates a phonon loses that phonon's energy, so the scattering at each momentum transfer Q maps the spectrum. For one mode of angular frequency ω and eigenvector e, the strength is |Σ b·exp(−Q·U·Q/2)·(Q·e)/√m|²·(n + 1)·ħ/(2ω). Σ runs over the primitive cell's N atoms, b is the natural element's coherent scattering length in pymatgen's table, U the atom's mean square displacement, m its mass and n the mode's occupation. The dynamical matrix is taken at Q with the atoms' positions in its phases, so e already holds the phase factor through which the atoms interfere. S(Q, E) is the sum of the strengths in an energy bin, averaged over the directions of Q, and divided by N and by the bin's width. Modes under 0.1 THz are left out.

Polymorph F2 is an ensemble of orderings. This covers ordering F2-1 (Pmma, 20 atoms), ordering F2-4 (Pm, 40 atoms) and ordering F2-2 (Amm2, 10 atoms), which stand for 86%, 7% and 6% of its weight at 300 K, each for itself and for any uncalculated orderings that are assigned to it.

## Ordering F2-1

The phonons are PET-OMat's, from a supercell of 240 atoms. In each of 40 shells of Q, 0.25 1/Å thick, 100 vectors were drawn at random. The table gives S(Q, E) in thousandths of fm² per meV and atom, averaged over ranges of Q in 1/Å. Empty rows are skipped. Below the optical modes the scattering comes from few of the vectors, and is the least sure. Warming fills the low modes, but its thermal factor also weakens every one-phonon line, so the warm spectrum can lie under the cold one at high energies.

| Energy (meV) | 20 K, Q 0 to 2 | 20 K, Q 2 to 4 | 20 K, Q 4 to 6 | 20 K, Q 6 to 8 | 20 K, Q 8 to 10 | 300 K, Q 2 to 10 |
| --- | --- | --- | --- | --- | --- | --- |
| 0.0 to 0.8 | 0.0 | 0.0 | 13.8 | 2.5 | 4.4 | 53.2 |
| 0.8 to 1.7 | 0.1 | 9.0 | 5.3 | 17.7 | 39.8 | 132.2 |
| 1.7 to 2.5 | 0.2 | 10.6 | 21.6 | 49.8 | 83.2 | 255.5 |
| 2.5 to 3.3 | 0.4 | 11.0 | 40.6 | 67.6 | 122.2 | 315.7 |
| 3.3 to 4.2 | 0.4 | 15.6 | 38.2 | 82.3 | 137.7 | 293.5 |
| 4.2 to 5.0 | 0.9 | 26.3 | 54.4 | 119.2 | 191.6 | 376.0 |
| 5.0 to 5.8 | 1.7 | 49.9 | 120.1 | 214.5 | 334.8 | 602.4 |
| 5.8 to 6.7 | 3.8 | 62.0 | 183.0 | 345.2 | 556.2 | 838.5 |
| 6.7 to 7.5 | 5.1 | 86.5 | 222.3 | 429.0 | 672.0 | 928.8 |
| 7.5 to 8.4 | 4.9 | 68.4 | 156.4 | 313.7 | 486.8 | 632.2 |
| 8.4 to 9.2 | 2.6 | 43.9 | 116.3 | 199.4 | 321.3 | 390.9 |
| 9.2 to 10.0 | 2.3 | 33.7 | 78.7 | 144.0 | 258.6 | 276.0 |
| 10.0 to 10.9 | 2.6 | 32.2 | 92.0 | 161.9 | 250.5 | 275.7 |
| 10.9 to 11.7 | 2.8 | 34.2 | 97.8 | 167.0 | 264.2 | 274.1 |
| 11.7 to 12.5 | 4.4 | 44.5 | 117.5 | 219.3 | 331.0 | 327.7 |
| 12.5 to 13.4 | 5.5 | 53.3 | 127.8 | 226.1 | 370.5 | 342.9 |
| 13.4 to 14.2 | 7.0 | 56.0 | 139.9 | 261.6 | 395.0 | 359.2 |
| 14.2 to 15.0 | 6.9 | 51.3 | 126.0 | 240.5 | 361.3 | 313.5 |
| 15.0 to 15.9 | 6.6 | 50.6 | 128.9 | 224.4 | 363.2 | 295.2 |
| 15.9 to 16.7 | 6.8 | 46.7 | 131.3 | 222.5 | 363.5 | 283.9 |
| 16.7 to 17.5 | 7.6 | 47.4 | 130.9 | 241.9 | 354.3 | 281.1 |
| 17.5 to 18.4 | 9.3 | 60.2 | 156.3 | 289.6 | 454.4 | 337.3 |
| 18.4 to 19.2 | 8.4 | 50.5 | 133.8 | 249.6 | 398.5 | 285.6 |
| 19.2 to 20.0 | 8.0 | 45.3 | 115.1 | 226.2 | 305.1 | 231.4 |
| 20.0 to 20.9 | 5.7 | 31.1 | 76.5 | 147.6 | 242.6 | 158.6 |
| 20.9 to 21.7 | 5.1 | 23.8 | 69.4 | 135.7 | 207.9 | 134.2 |
| 21.7 to 22.6 | 2.8 | 16.7 | 48.1 | 86.4 | 129.3 | 85.5 |
| 22.6 to 23.4 | 1.4 | 7.6 | 18.3 | 37.1 | 56.5 | 36.6 |
| 23.4 to 24.2 | 2.3 | 9.5 | 28.2 | 49.1 | 87.6 | 52.2 |
| 24.2 to 25.1 | 6.4 | 23.5 | 67.4 | 136.0 | 216.0 | 129.3 |
| 25.1 to 25.9 | 3.6 | 15.5 | 42.0 | 86.2 | 134.8 | 79.5 |
| 25.9 to 26.7 | 0.7 | 3.2 | 9.7 | 15.6 | 26.2 | 15.4 |
| 26.7 to 27.6 | 0.0 | 0.2 | 0.6 | 1.0 | 2.3 | 1.1 |
| 27.6 to 28.4 | 0.3 | 1.2 | 3.2 | 7.6 | 10.7 | 6.0 |
| 28.4 to 29.2 | 0.5 | 2.2 | 5.5 | 13.1 | 18.1 | 10.2 |
| 29.2 to 30.1 | 0.7 | 2.3 | 6.8 | 12.0 | 16.9 | 10.0 |
| 30.1 to 30.9 | 1.6 | 5.8 | 18.9 | 34.2 | 52.7 | 28.9 |
| 30.9 to 31.7 | 0.9 | 3.0 | 8.5 | 18.2 | 24.2 | 14.1 |
| 31.7 to 32.6 | 1.2 | 3.6 | 12.5 | 22.3 | 34.8 | 19.0 |

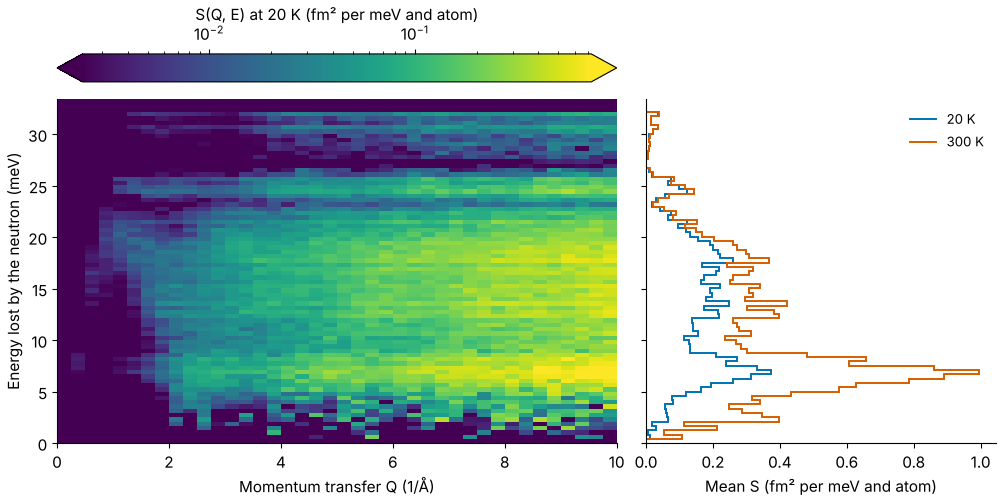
The coherent one-phonon scattering by a powder of ordering F2-1 at 20 K (left, on a logarithmic scale), and its mean over Q from 2 to 10 1/Å at two temperatures (right). The speckle comes from sampling 100 vectors in each shell of Q.

These are the peaks of the mean spectrum at 20 K. A peak is a bin, 0.42 meV wide, that stands over three combined standard errors above the dip between it and any higher one. The search starts after the first bin that lies wholly above 0.1 THz, and at most the ten highest are listed.

| Energy (meV) | THz | S (fm² per meV and atom) | Standard error of S over ten batches of directions |
| --- | --- | --- | --- |
| 6.9 | 1.67 | 0.3726 | ±0.0132 |
| 12.3 | 2.98 | 0.2183 | ±0.0040 |
| 13.6 | 3.28 | 0.2484 | ±0.0043 |
| 15.2 | 3.69 | 0.2205 | ±0.0062 |
| 16.9 | 4.09 | 0.2188 | ±0.0049 |
| 17.8 | 4.29 | 0.2603 | ±0.0074 |
| 21.5 | 5.20 | 0.1238 | ±0.0061 |
| 24.4 | 5.91 | 0.1222 | ±0.0043 |
| 30.7 | 7.42 | 0.0343 | ±0.0012 |
| 32.0 | 7.73 | 0.0366 | ±0.0017 |

## Ordering F2-4

The phonons are PET-OMat's, from a supercell of 320 atoms. In each of 40 shells of Q, 0.25 1/Å thick, 100 vectors were drawn at random. The table gives S(Q, E) in thousandths of fm² per meV and atom, averaged over ranges of Q in 1/Å. Empty rows are skipped. Below the optical modes the scattering comes from few of the vectors, and is the least sure. Warming fills the low modes, but its thermal factor also weakens every one-phonon line, so the warm spectrum can lie under the cold one at high energies.

| Energy (meV) | 20 K, Q 0 to 2 | 20 K, Q 2 to 4 | 20 K, Q 4 to 6 | 20 K, Q 6 to 8 | 20 K, Q 8 to 10 | 300 K, Q 2 to 10 |
| --- | --- | --- | --- | --- | --- | --- |
| 0.0 to 0.8 | 0.0 | 12.1 | 0.0 | 0.3 | 1.4 | 38.4 |
| 0.8 to 1.7 | 0.1 | 2.6 | 5.7 | 27.5 | 11.7 | 88.4 |
| 1.7 to 2.5 | 0.2 | 4.2 | 19.7 | 47.9 | 99.6 | 262.4 |
| 2.5 to 3.3 | 0.3 | 25.1 | 34.0 | 29.7 | 61.2 | 213.5 |
| 3.3 to 4.2 | 0.6 | 11.0 | 43.6 | 94.6 | 121.8 | 304.2 |
| 4.2 to 5.0 | 0.9 | 23.3 | 64.6 | 105.3 | 187.9 | 368.1 |
| 5.0 to 5.8 | 1.8 | 48.8 | 90.7 | 195.5 | 295.1 | 537.6 |
| 5.8 to 6.7 | 3.4 | 58.7 | 158.4 | 326.9 | 484.3 | 760.6 |
| 6.7 to 7.5 | 5.2 | 88.8 | 256.8 | 471.0 | 735.6 | 1039.8 |
| 7.5 to 8.4 | 4.2 | 58.9 | 148.1 | 269.7 | 467.1 | 584.7 |
| 8.4 to 9.2 | 3.2 | 40.9 | 104.8 | 211.6 | 344.1 | 401.3 |
| 9.2 to 10.0 | 2.0 | 32.2 | 80.9 | 130.4 | 245.7 | 264.6 |
| 10.0 to 10.9 | 2.3 | 29.2 | 74.2 | 132.8 | 205.2 | 228.5 |
| 10.9 to 11.7 | 3.3 | 41.4 | 98.4 | 183.1 | 276.6 | 295.4 |
| 11.7 to 12.5 | 5.0 | 54.2 | 132.1 | 258.9 | 393.3 | 387.7 |
| 12.5 to 13.4 | 5.4 | 49.5 | 130.6 | 258.5 | 385.9 | 362.6 |
| 13.4 to 14.2 | 7.0 | 56.6 | 144.4 | 274.2 | 427.5 | 379.5 |
| 14.2 to 15.0 | 5.9 | 53.0 | 129.1 | 243.0 | 377.3 | 324.4 |
| 15.0 to 15.9 | 7.4 | 60.0 | 151.8 | 259.8 | 413.9 | 343.6 |
| 15.9 to 16.7 | 7.3 | 46.7 | 122.5 | 216.4 | 340.6 | 271.4 |
| 16.7 to 17.5 | 8.6 | 51.3 | 140.1 | 248.9 | 374.8 | 295.9 |
| 17.5 to 18.4 | 8.9 | 56.1 | 151.7 | 266.7 | 421.0 | 315.6 |
| 18.4 to 19.2 | 8.8 | 48.9 | 141.7 | 249.7 | 398.2 | 287.8 |
| 19.2 to 20.1 | 6.8 | 38.1 | 110.0 | 194.4 | 294.2 | 212.5 |
| 20.1 to 20.9 | 5.6 | 28.6 | 67.6 | 145.7 | 209.0 | 145.2 |
| 20.9 to 21.7 | 3.8 | 23.0 | 57.7 | 113.1 | 176.0 | 114.8 |
| 21.7 to 22.6 | 3.5 | 17.8 | 46.2 | 97.2 | 134.5 | 91.1 |
| 22.6 to 23.4 | 2.1 | 11.6 | 31.3 | 49.2 | 85.9 | 54.8 |
| 23.4 to 24.2 | 4.5 | 19.9 | 52.4 | 102.4 | 168.6 | 102.4 |
| 24.2 to 25.1 | 4.7 | 16.7 | 50.7 | 100.4 | 171.3 | 98.5 |
| 25.1 to 25.9 | 3.3 | 12.6 | 36.9 | 66.8 | 107.4 | 64.3 |
| 25.9 to 26.7 | 0.3 | 1.7 | 4.5 | 6.5 | 9.8 | 6.4 |
| 28.4 to 29.2 | 0.2 | 1.0 | 3.1 | 6.1 | 8.5 | 5.0 |
| 29.2 to 30.1 | 0.7 | 3.3 | 8.6 | 18.6 | 24.3 | 14.6 |
| 30.1 to 30.9 | 1.4 | 4.7 | 13.1 | 31.9 | 42.5 | 24.1 |
| 30.9 to 31.8 | 2.0 | 5.8 | 19.3 | 40.9 | 59.3 | 32.4 |
| 31.8 to 32.6 | 1.0 | 3.0 | 10.1 | 17.8 | 27.8 | 15.2 |

These are the peaks of the mean spectrum at 20 K. A peak is a bin, 0.42 meV wide, that stands over three combined standard errors above the dip between it and any higher one. The search starts after the first bin that lies wholly above 0.1 THz, and at most the ten highest are listed.

| Energy (meV) | THz | S (fm² per meV and atom) | Standard error of S over ten batches of directions |
| --- | --- | --- | --- |
| 6.9 | 1.67 | 0.4537 | ±0.0150 |
| 13.6 | 3.28 | 0.2342 | ±0.0043 |
| 15.7 | 3.79 | 0.2275 | ±0.0045 |
| 16.9 | 4.09 | 0.2227 | ±0.0057 |
| 18.2 | 4.39 | 0.2291 | ±0.0049 |
| 20.7 | 5.00 | 0.1251 | ±0.0044 |
| 21.5 | 5.20 | 0.1129 | ±0.0022 |
| 24.0 | 5.81 | 0.1112 | ±0.0038 |
| 25.3 | 6.11 | 0.0894 | ±0.0014 |
| 31.5 | 7.63 | 0.0326 | ±0.0012 |

## Ordering F2-2

The phonons are PET-OMat's, from a supercell of 260 atoms. In each of 40 shells of Q, 0.25 1/Å thick, 100 vectors were drawn at random. The table gives S(Q, E) in thousandths of fm² per meV and atom, averaged over ranges of Q in 1/Å. Empty rows are skipped. Below the optical modes the scattering comes from few of the vectors, and is the least sure. Warming fills the low modes, but its thermal factor also weakens every one-phonon line, so the warm spectrum can lie under the cold one at high energies.

| Energy (meV) | 20 K, Q 0 to 2 | 20 K, Q 2 to 4 | 20 K, Q 4 to 6 | 20 K, Q 6 to 8 | 20 K, Q 8 to 10 | 300 K, Q 2 to 10 |
| --- | --- | --- | --- | --- | --- | --- |
| 0.0 to 0.8 | 0.0 | 0.3 | 11.3 | 0.0 | 0.0 | 34.4 |
| 0.8 to 1.7 | 0.1 | 8.7 | 4.8 | 15.8 | 38.2 | 124.6 |
| 1.7 to 2.5 | 0.2 | 10.8 | 18.9 | 47.1 | 84.8 | 249.1 |
| 2.5 to 3.3 | 0.3 | 9.9 | 33.5 | 56.0 | 113.8 | 282.8 |
| 3.3 to 4.1 | 0.4 | 14.3 | 43.5 | 73.7 | 146.1 | 300.5 |
| 4.1 to 5.0 | 0.8 | 24.5 | 50.9 | 126.1 | 157.3 | 356.7 |
| 5.0 to 5.8 | 1.2 | 38.1 | 94.5 | 161.8 | 261.5 | 481.4 |
| 5.8 to 6.6 | 2.5 | 48.2 | 127.2 | 238.7 | 406.2 | 617.1 |
| 6.6 to 7.4 | 5.8 | 95.5 | 266.8 | 518.2 | 787.7 | 1123.3 |
| 7.4 to 8.3 | 4.2 | 67.9 | 153.9 | 293.7 | 480.0 | 626.5 |
| 8.3 to 9.1 | 3.9 | 57.5 | 141.6 | 269.3 | 422.1 | 517.2 |
| 9.1 to 9.9 | 1.9 | 34.3 | 82.4 | 140.9 | 255.5 | 280.0 |
| 9.9 to 10.8 | 2.4 | 26.2 | 78.1 | 133.7 | 222.0 | 238.9 |
| 10.8 to 11.6 | 2.7 | 35.5 | 100.0 | 184.1 | 259.8 | 286.9 |
| 11.6 to 12.4 | 5.4 | 51.2 | 126.9 | 224.6 | 381.8 | 364.3 |
| 12.4 to 13.2 | 5.0 | 47.4 | 124.0 | 222.0 | 343.1 | 327.4 |
| 13.2 to 14.1 | 6.0 | 52.4 | 129.3 | 256.3 | 379.7 | 347.3 |
| 14.1 to 14.9 | 7.2 | 58.2 | 138.7 | 250.0 | 378.7 | 339.0 |
| 14.9 to 15.7 | 7.1 | 54.7 | 141.6 | 247.7 | 408.3 | 332.0 |
| 15.7 to 16.5 | 6.4 | 41.2 | 113.8 | 204.6 | 310.5 | 253.1 |
| 16.5 to 17.4 | 8.2 | 49.4 | 144.6 | 246.6 | 394.0 | 303.5 |
| 17.4 to 18.2 | 8.0 | 54.6 | 133.6 | 257.6 | 383.4 | 294.4 |
| 18.2 to 19.0 | 9.3 | 55.8 | 151.4 | 277.7 | 439.9 | 319.9 |
| 19.0 to 19.9 | 7.9 | 45.0 | 119.1 | 230.0 | 316.0 | 240.0 |
| 19.9 to 20.7 | 5.8 | 33.0 | 79.8 | 153.5 | 246.8 | 165.9 |
| 20.7 to 21.5 | 4.5 | 19.6 | 52.4 | 104.4 | 180.5 | 110.8 |
| 21.5 to 22.3 | 4.1 | 23.2 | 63.2 | 125.5 | 173.9 | 118.8 |
| 22.3 to 23.2 | 2.3 | 10.3 | 31.3 | 55.8 | 88.3 | 57.1 |
| 23.2 to 24.0 | 2.1 | 10.1 | 27.1 | 49.9 | 87.0 | 52.6 |
| 24.0 to 24.8 | 6.0 | 21.8 | 64.8 | 129.0 | 205.4 | 123.8 |
| 24.8 to 25.6 | 4.5 | 18.2 | 47.9 | 96.6 | 156.4 | 91.7 |
| 25.6 to 26.5 | 0.8 | 4.8 | 15.5 | 27.5 | 39.0 | 24.9 |
| 26.5 to 27.3 | 0.1 | 0.4 | 0.7 | 1.2 | 3.2 | 1.5 |
| 29.0 to 29.8 | 0.5 | 3.0 | 8.1 | 16.4 | 26.5 | 14.3 |
| 29.8 to 30.6 | 1.2 | 4.4 | 12.3 | 29.7 | 39.0 | 22.4 |
| 30.6 to 31.4 | 1.7 | 5.6 | 16.8 | 29.8 | 38.1 | 23.9 |
| 31.4 to 32.3 | 1.7 | 5.1 | 18.6 | 31.9 | 55.5 | 28.6 |

These are the peaks of the mean spectrum at 20 K. A peak is a bin, 0.41 meV wide, that stands over three combined standard errors above the dip between it and any higher one. The search starts after the first bin that lies wholly above 0.1 THz, and at most the ten highest are listed.

| Energy (meV) | THz | S (fm² per meV and atom) | Standard error of S over ten batches of directions |
| --- | --- | --- | --- |
| 7.2 | 1.75 | 0.4344 | ±0.0211 |
| 8.5 | 2.05 | 0.2928 | ±0.0113 |
| 12.2 | 2.95 | 0.2401 | ±0.0127 |
| 13.9 | 3.35 | 0.2387 | ±0.0063 |
| 15.5 | 3.75 | 0.2210 | ±0.0075 |
| 18.4 | 4.45 | 0.2622 | ±0.0100 |
| 21.7 | 5.25 | 0.1108 | ±0.0062 |
| 24.2 | 5.85 | 0.1103 | ±0.0025 |
| 31.6 | 7.65 | 0.0555 | ±0.0025 |

## Limits

As a test, six supercells were drawn from the harmonic phonons' own distribution of displacements, with zero-point motion. This is the rms force that the harmonic constants miss in them, as a share of the whole, at the first of 100, 300 and 600 K where it passes 40%. A large share need not shift an element's mean frequency much.

| T (K) | All atoms of ordering F2-4 | Cr | Se | Yb | U |
| --- | --- | --- | --- | --- | --- |
| 600 | 35% | 35% | 35% | 40% | 34% |

The bars cover the sampling alone. Incoherent scattering, absorption, scattering by several phonons and the modes' widths are left out, as is which Q and E an instrument can reach. As relaxed in the potential, ordering F2-1 has only the symmetry P1 within the tolerance used, so tensors' entries that DFT's Pmma forbids, and small differences between its equal sites, shouldn't be trusted. This potential isn't exactly invariant under rotation, so that need not be a real distortion. As relaxed in the potential, ordering F2-4 has only the symmetry P1 within the tolerance used, so tensors' entries that DFT's Pm forbids, and small differences between its equal sites, shouldn't be trusted. This potential isn't exactly invariant under rotation, so that need not be a real distortion. As relaxed in the potential, ordering F2-2 has only the symmetry P1 within the tolerance used, so tensors' entries that DFT's Amm2 forbids, and small differences between its equal sites, shouldn't be trusted. This potential isn't exactly invariant under rotation, so that need not be a real distortion. For Yb in ordering F2-4 40% of the rms force isn't harmonic at 600 K, so that element's motion is rough from there. No separate long-range electric term is added to the phonons, so the splitting of longitudinal from transverse optical modes is missing at Γ and rough near it. The potential has no spins, and magnetic scattering is left out.
